# The vibrations of CsAl3HgH12

The nominal charges in CsAl3HgH12 are Cs +1, Al +3, Hg +2 and H -1. These are the harmonic vibrations of its low states, in a learned interatomic potential.

## S1, at 0.0 meV/atom

Harmonic phonons, in a supercell of 68 atoms: the mean frequency is 24.67 THz and the highest 129.25 THz.
At the few wave vectors tested for instability, no mode lies below 0.3i THz.
The zero-point energy is 153.1 meV/atom. The vibrational free energy is 127.2 meV/atom at 300 K and -31.6 at 900 K, with entropies of 1.86 and 4.07 k per atom.

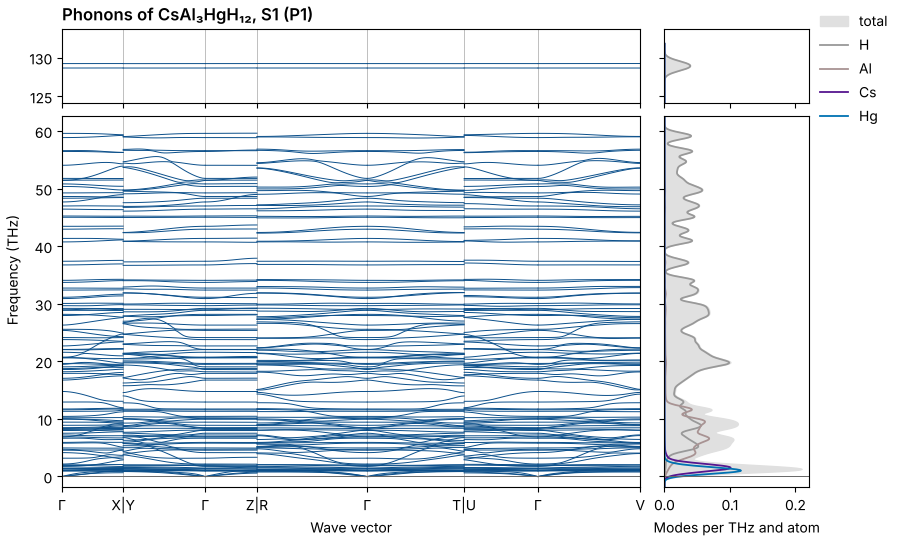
The phonon dispersion of S1, the lowest state, and its density of states by element, from finite displacements in a supercell of 544 atoms in the learned potential, with no splitting of longitudinal and transverse optical modes at Γ (the frequency axis is broken). No branch is imaginary by more than 0.1i THz. The top tenth of the frequency range, which ends near 129.2 THz, is 100% H by kinetic energy, and the lowest 15% of the modes are 40% Cs, 39% Hg and 18% Al.

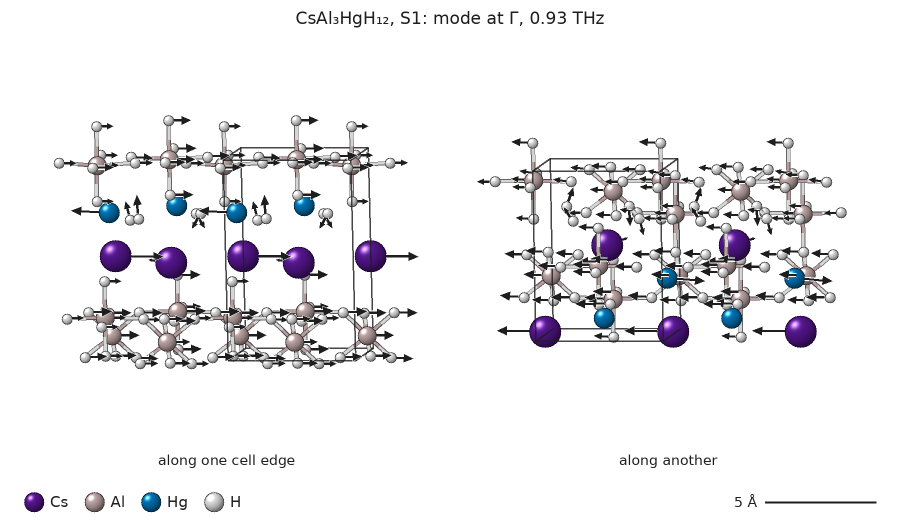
The lowest optical mode at Γ, in S1: 0.93 THz (31 cm⁻¹). By kinetic energy it is 46% Hg, 42% Cs and 11% Al. The arrows give the atoms' displacements, much enlarged and seen along two edges of the cell. Those under 15% of the largest are left out.

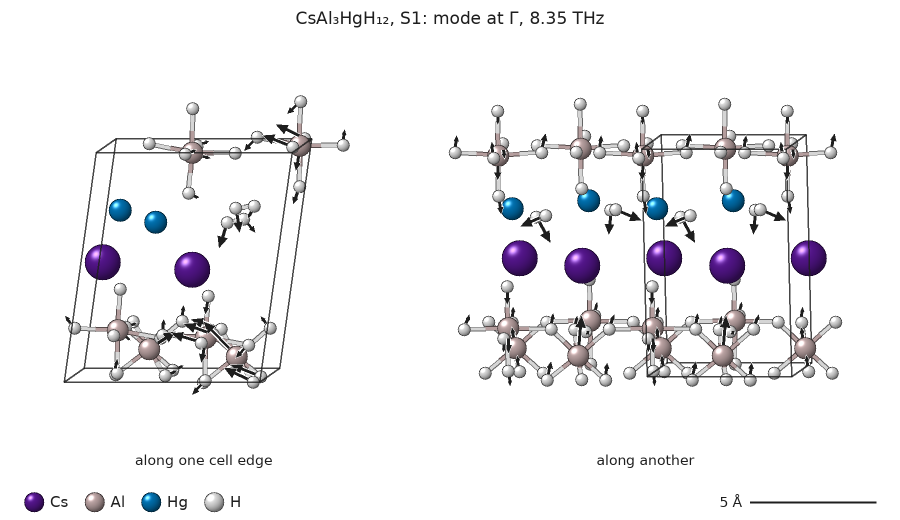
The mode at Γ in which Al carries most of the motion, in S1: 8.35 THz (278 cm⁻¹). By kinetic energy it is 91% Al. The arrows give the atoms' displacements, much enlarged and seen along two edges of the cell. Those under 15% of the largest are left out.

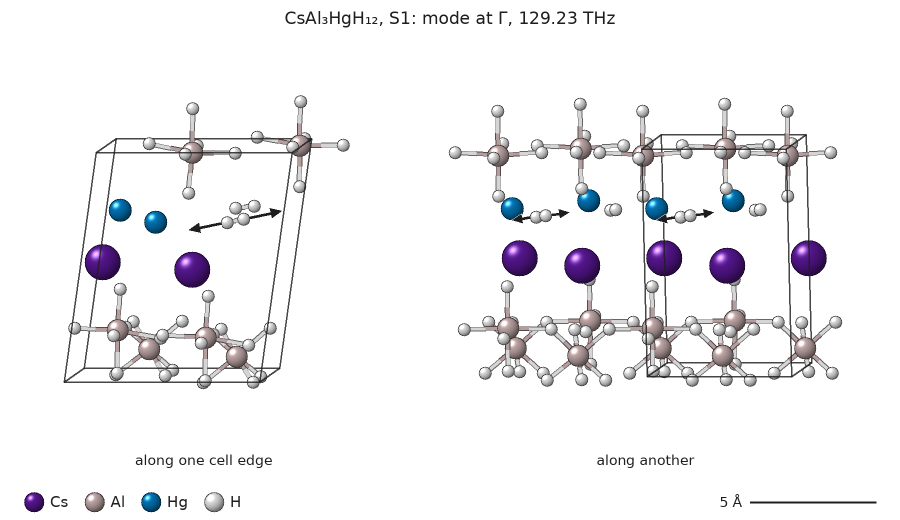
The highest mode at Γ, in S1: 129.23 THz (4311 cm⁻¹). By kinetic energy it is 100% H. The arrows give the atoms' displacements, much enlarged and seen along two edges of the cell. Those under 15% of the largest are left out.

## S9, at +4.5 meV/atom

Harmonic phonons, in a supercell of 68 atoms: the mean frequency is 24.70 THz and the highest 129.13 THz.
At the few wave vectors tested for instability, no mode lies below 0.3i THz.
The zero-point energy is 153.2 meV/atom. The vibrational free energy is 127.4 meV/atom at 300 K and -31.0 at 900 K, with entropies of 1.86 and 4.06 k per atom.

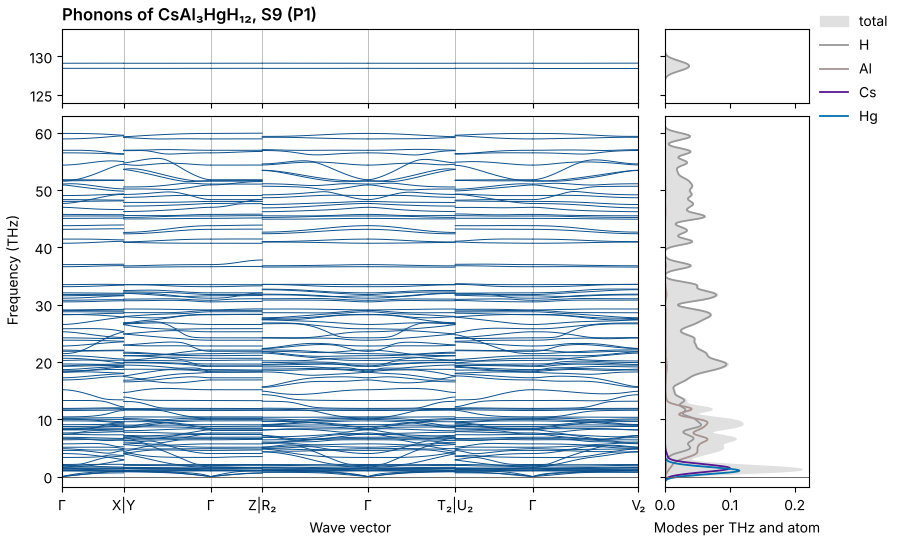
The phonon dispersion of S9, at +4.5 meV/atom, and its density of states by element, from finite displacements in a supercell of 544 atoms in the learned potential, with no splitting of longitudinal and transverse optical modes at Γ (the frequency axis is broken). No branch is imaginary by more than 0.1i THz. The top tenth of the frequency range, which ends near 129.1 THz, is 100% H by kinetic energy, and the lowest 15% of the modes are 39% Cs, 39% Hg and 18% Al.

## S14, at +5.7 meV/atom

Harmonic phonons, in a supercell of 68 atoms: the mean frequency is 24.81 THz and the highest 128.47 THz.
At the few wave vectors tested for instability, no mode lies below 0.3i THz.
The zero-point energy is 153.9 meV/atom. The vibrational free energy is 125.4 meV/atom at 300 K and -38.8 at 900 K, with entropies of 1.97 and 4.17 k per atom.

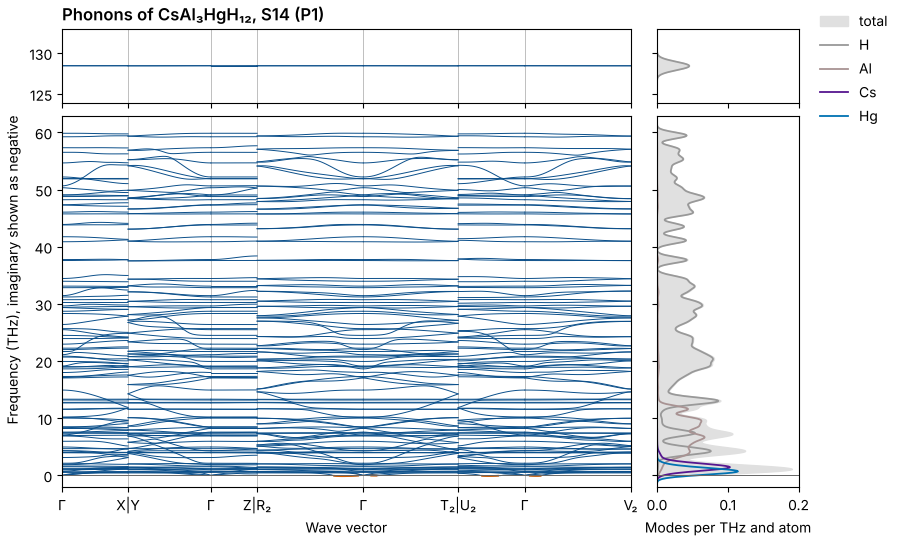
The phonon dispersion of S14, at +5.7 meV/atom, and its density of states by element, from finite displacements in a supercell of 1088 atoms in the learned potential, with no splitting of longitudinal and transverse optical modes at Γ (the frequency axis is broken). A branch dips to 0.15i THz, but only where it is interpolated: at the wave vectors that the supercell holds, none is imaginary. The top tenth of the frequency range, which ends near 128.5 THz, is 100% H by kinetic energy, and the lowest 15% of the modes are 40% Cs and 37% Hg.
